# The statistical mechanics of Rb9Ca5Sn4H27

The nominal charges in Rb9Ca5Sn4H27 are Rb +1, Ca +2, Sn +2 and H -1. This works out the orderings within each of its polymorphs, which polymorph is lowest at each temperature, and whether it would split into other compounds. These energies come from a learned interatomic potential, not from DFT, and are for static structures at zero pressure. Heights are in meV per atom above the lowest state that the search found. A structure is given by its space group, its conventional cell in Å and degrees, and one atom of each site, with its Wyckoff position and fractional coordinates. Wave vectors and meshes refer to the primitive cell that was calculated, which isn't always the one printed. An atom's neighbours are those within 1.2 times the distance of its nearest, with each distance scaled by the two atoms' covalent radii, and any within the sum of those radii.

## Exchanges

The energy in eV to exchange two atoms and relax, from the cheapest to the dearest exchange tried:
In S1, in a cell of 45 atoms: Ca with Rb, 0.71 to 3.30; Ca with Sn, 1.75 to 2.85; Rb with Sn, 0.05 to 2.54.
In S2, in a cell of 45 atoms: Ca with Rb, 0.20 to 2.08; Ca with Sn, 1.56 to 2.89; Rb with Sn, 0.63 to 3.05.
In S3, in a cell of 45 atoms: Ca with Rb, 0.69 to 2.74; Ca with Sn, 1.79 to 3.06; Rb with Sn, 0.58 to 2.30.
In S4, in a cell of 45 atoms: Ca with Rb, 0.84 to 2.82; Ca with Sn, 1.78 to 3.45; Rb with Sn, 0.68 to 2.62.
In S5, in a cell of 45 atoms: Ca with Rb, 0.92 to 2.04; Ca with Sn, 1.58 to 3.54; Rb with Sn, 0.86 to 2.77.
In S6, in a cell of 45 atoms: Ca with Rb, 0.47 to 1.81; Ca with Sn, 1.79 to 2.89; Rb with Sn, 0.41 to 2.53.
In S7, in a cell of 45 atoms: Ca with Rb, 0.50 to 1.99; Ca with Sn, 2.19 to 2.81; Rb with Sn, 0.87 to 3.38.
In S8, in a cell of 45 atoms: Ca with Rb, 0.65 to 3.27; Ca with Sn, 1.71 to 2.85; Rb with Sn, 0.59 to 2.55.
In S9, in a cell of 45 atoms: Ca with Rb, 0.66 to 1.77; Ca with Sn, 1.41 to 3.30; Rb with Sn, 0.32 to 2.62.
In S10, in a cell of 45 atoms: Ca with Rb, 0.76 to 2.98; Ca with Sn, 1.73 to 3.10; Rb with Sn, 0.33 to 2.90.
In S11, in a cell of 45 atoms: Ca with Rb, 0.72 to 2.17; Ca with Sn, 1.80 to 3.28; Rb with Sn, 0.60 to 2.86.
In S12, in a cell of 45 atoms: Ca with Rb, 0.70 to 3.36; Ca with Sn, 1.93 to 2.78; Rb with Sn, 0.65 to 2.03.
In S617, in a cell of 45 atoms: Ca with Rb, 1.14 to 2.04; Ca with Sn, 0.05 to 1.39; Rb with Sn, 0.82 to 2.25.

## Framework F1

Framework F1 was taken from state S1. In its cell of 45 atoms, Ca and Sn share sites, which gives 126 arrangements. With the shared sites taken as alike it has space group P1, and 1 symmetry operations map the cell on itself. Symmetry leaves 126 distinct ones, and all were relaxed. In 121 the atoms left the framework as they relaxed. Most random orderings don't keep this framework.

At 300 K, kT = 0.02585 eV. For F1, the 10 largest terms g exp(−ΔE/kT), with ΔE in eV for the cell of 45 atoms above its lowest ordering, and g the number of arrangements that an ordering stands for:
1 × exp(−0.0000/0.02585) = 1
1 × exp(−1.6011/0.02585) = 1.269e-27
1 × exp(−1.7587/0.02585) = 2.853e-30
1 × exp(−1.8512/0.02585) = 7.976e-32
1 × exp(−1.8812/0.02585) = 2.494e-32
1 × exp(−1.9584/0.02585) = 1.262e-33
1 × exp(−1.9870/0.02585) = 4.171e-34
1 × exp(−2.1892/0.02585) = 1.668e-37
1 × exp(−2.1945/0.02585) = 1.361e-37
1 × exp(−2.1967/0.02585) = 1.252e-37
The other 116 orderings add 0.
Z = 1, so F = −kT ln Z = 0.0000 eV for the cell, or 0.00 meV/atom. The mean ΔE is 0.0000 eV, so S = ln Z + ⟨ΔE⟩/kT = 0.000 + 0.000 = 0.000 k for the cell, against ln 126 = 4.836 k for a random arrangement.

At 900 K, kT = 0.07756 eV. For F1, the 10 largest terms g exp(−ΔE/kT), with ΔE in eV for the cell of 45 atoms above its lowest ordering, and g the number of arrangements that an ordering stands for:
1 × exp(−0.0000/0.07756) = 1
1 × exp(−1.6011/0.07756) = 1.083e-09
1 × exp(−1.7587/0.07756) = 1.418e-10
1 × exp(−1.8512/0.07756) = 4.305e-11
1 × exp(−1.8812/0.07756) = 2.921e-11
1 × exp(−1.9584/0.07756) = 1.081e-11
1 × exp(−1.9870/0.07756) = 7.472e-12
1 × exp(−2.1892/0.07756) = 5.505e-13
1 × exp(−2.1945/0.07756) = 5.143e-13
1 × exp(−2.1967/0.07756) = 5.002e-13
The other 116 orderings add 2.196e-13.
Z = 1, so F = −kT ln Z = 0.0000 eV for the cell, or 0.00 meV/atom. The mean ΔE is 0.0000 eV, so S = ln Z + ⟨ΔE⟩/kT = 0.000 + 0.000 = 0.000 k for the cell, against ln 126 = 4.836 k for a random arrangement.

For F1 against temperature: the mean energy and the free energy of the arrangements (meV/atom above the lowest state, without vibrations), their entropy and heat capacity (k per atom), the lowest ordering's share, and the Warren–Cowley parameters of nearest shared sites (Ca-Sn), which are negative where unlike neighbours are commoner than by chance. Where the atoms' sizes differ much, that shell can miss the longer bonds, and since the parameters are normalised by the overall composition they can then pass their usual bounds. An ordering's symmetry copies count as arrangements here. A random arrangement's entropy is 0.107 k per atom.
100 K: E 0.0, F 0.0, S 0.000, C 0.000, lowest 100%, α 1.00
200 K: E 0.0, F 0.0, S 0.000, C 0.000, lowest 100%, α 1.00
300 K: E 0.0, F 0.0, S 0.000, C 0.000, lowest 100%, α 1.00
450 K: E 0.0, F 0.0, S 0.000, C 0.000, lowest 100%, α 1.00
600 K: E 0.0, F 0.0, S 0.000, C 0.000, lowest 100%, α 1.00
750 K: E 0.0, F 0.0, S 0.000, C 0.000, lowest 100%, α 1.00
900 K: E 0.0, F 0.0, S 0.000, C 0.000, lowest 100%, α 1.00
1050 K: E 0.0, F 0.0, S 0.000, C 0.000, lowest 100%, α 1.00
1200 K: E 0.0, F 0.0, S 0.000, C 0.000, lowest 100%, α 1.00
1500 K: E 0.0, F 0.0, S 0.000, C 0.000, lowest 100%, α 1.00
1800 K: E 0.0, F 0.0, S 0.000, C 0.000, lowest 100%, α 1.00

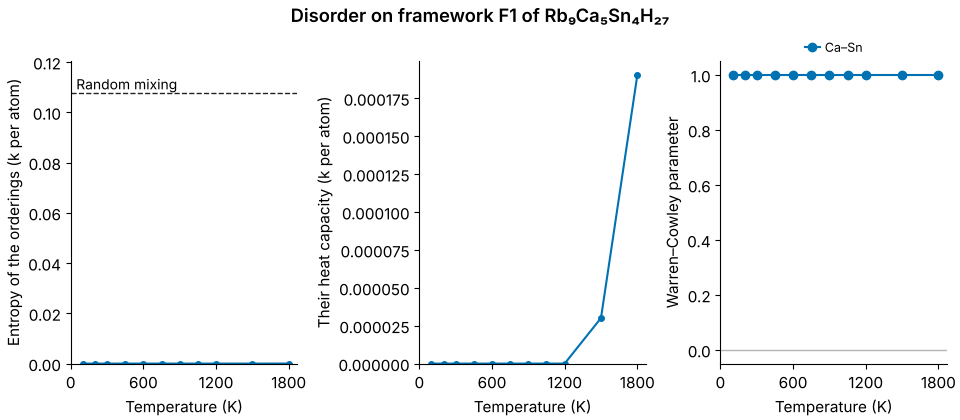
The orderings of framework F1 in equilibrium, without vibrations. Their entropy is 0.000 k per atom at 300 K and 0.000 at 900 K, against 0.107 for random mixing. A negative Warren–Cowley parameter means that unlike neighbours are commoner than by chance.

The lowest ordering of F1:
P1; a 5.940, b 9.176, c 17.551, α 78.0, β 89.3, γ 72.0
Rb 0.945 0.146 0.828
Rb 0.207 0.653 0.033
Rb 0.910 0.254 0.073
Rb 0.492 0.063 0.183
Rb 0.730 0.630 0.173
Rb 0.740 0.625 0.866
Rb 0.312 0.354 0.513
Rb 0.978 0.044 0.534
Rb 0.716 0.648 0.610
Ca 0.576 0.937 0.409
Ca 0.939 0.207 0.297
Ca 0.330 0.400 0.285
Ca 0.094 0.780 0.329
Ca 0.690 0.547 0.403
Sn 0.425 0.302 0.943
Sn 0.517 0.963 0.984
Sn 0.327 0.463 0.731
Sn 0.164 0.794 0.736
H 0.022 0.245 0.645
H 0.118 0.333 0.921
H 0.385 0.764 0.425
H 0.743 0.933 0.059
H 0.456 0.811 0.727
H 0.567 0.084 0.646
H 0.038 0.444 0.750
H 0.367 0.306 0.044
H 0.766 0.572 0.028
H 0.322 0.146 0.335
H 0.116 0.333 0.200
H 0.741 0.913 0.916
H 0.652 0.298 0.378
H 0.115 0.171 0.664
H 0.966 0.441 0.327
H 0.631 0.323 0.210
H 0.213 0.658 0.218
H 0.794 0.391 0.522
H 0.567 0.152 0.664
H 0.335 0.545 0.370
H 0.690 0.793 0.307
H 0.239 0.525 0.627
H 0.046 0.006 0.232
H 0.505 0.998 0.524
H 0.883 0.701 0.446
H 0.910 0.991 0.380
H 0.193 0.764 0.841
Rb has 6 to 10 H at 2.71–3.51 Å (uncounted ones from 3.39); Ca has 6 or 7 H at 2.16–2.52 Å; Sn has 2 H at 1.79–1.83 Å; H–H contacts of 0.75 Å.
Volume 19.74 Å³/atom. Energy 0.0 meV/atom.

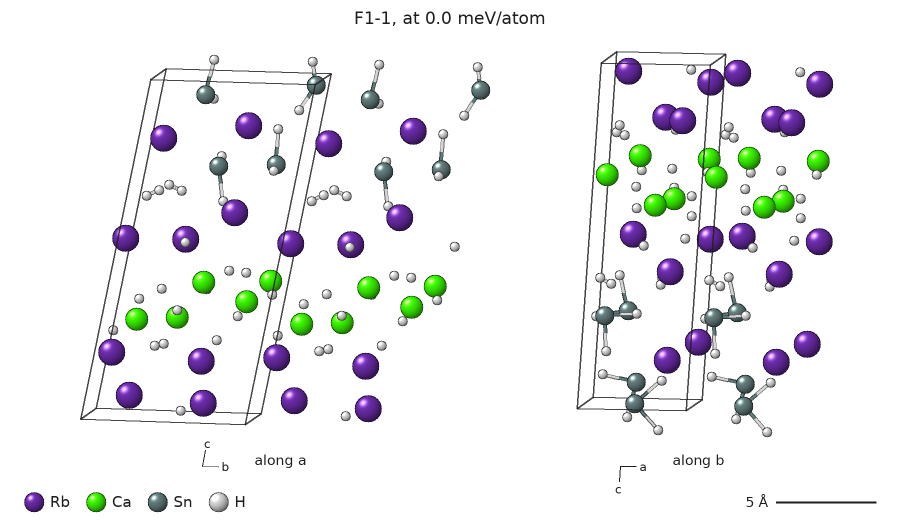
F1-1, at 0.0 meV/atom, seen along a (left) and along b (right), with its conventional cell outlined. The bonds of Rb and Ca are left out.

The special quasirandom structure of F1, relaxed:
P1; a 7.510, b 7.982, c 17.818, α 90.7, β 95.2, γ 111.5
Rb 0.993 0.044 0.818
Rb 0.159 0.891 0.067
Rb 0.166 0.408 0.968
Rb 0.830 0.352 0.167
Rb 0.593 0.823 0.243
Rb 0.427 0.651 0.773
Rb 0.049 0.749 0.478
Rb 0.446 0.375 0.562
Rb 0.881 0.166 0.613
Ca 0.730 0.254 0.410
Ca 0.131 0.245 0.353
Ca 0.678 0.478 0.931
Ca 0.639 0.965 0.984
Ca 0.498 0.176 0.778
Sn 0.345 0.377 0.167
Sn 0.092 0.829 0.268
Sn 0.579 0.796 0.452
Sn 0.890 0.522 0.769
H 0.047 0.894 0.652
H 0.403 0.353 0.853
H 0.549 0.999 0.486
H 0.943 0.028 0.971
H 0.817 0.351 0.843
H 0.190 0.647 0.634
H 0.259 0.185 0.693
H 0.901 0.532 0.025
H 0.587 0.978 0.103
H 0.434 0.284 0.402
H 0.127 0.224 0.119
H 0.541 0.671 0.955
H 0.364 0.658 0.490
H 0.954 0.817 0.641
H 0.981 0.894 0.342
H 0.298 0.562 0.125
H 0.204 0.067 0.253
H 0.712 0.789 0.541
H 0.275 0.681 0.611
H 0.292 0.839 0.331
H 0.813 0.150 0.304
H 0.642 0.007 0.729
H 0.221 0.411 0.245
H 0.791 0.405 0.520
H 0.986 0.153 0.460
H 0.005 0.461 0.375
H 0.821 0.663 0.833
Rb has 4 to 8 H at 2.68–3.45 Å (uncounted ones from 3.23); Ca has 3 to 7 H at 2.19–2.60 Å; Sn has 2 or 3 H at 1.77–1.88 Å; H–H contacts of 0.75 Å.
Volume 21.96 Å³/atom. Energy +112.8 meV/atom.

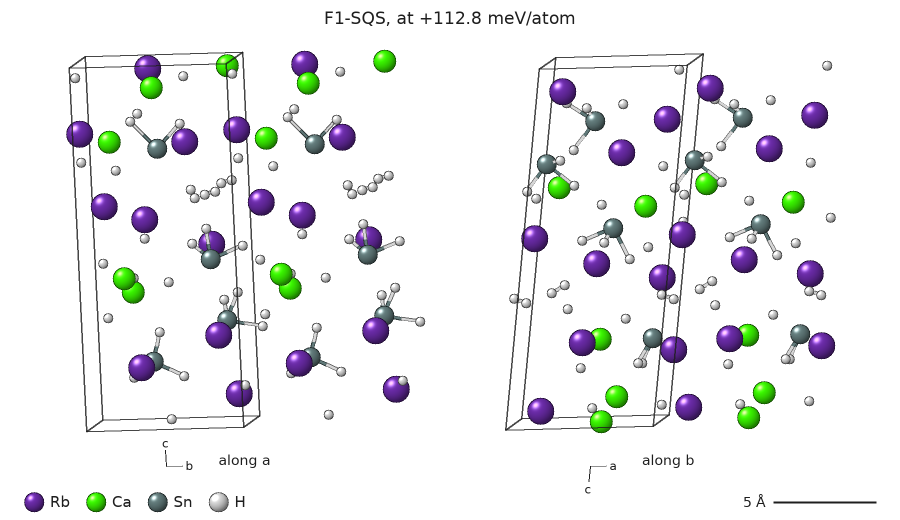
F1-SQS, at +112.8 meV/atom, seen along a (left) and along b (right), with its conventional cell outlined. The bonds of Rb and Ca are left out.

## Competing phases

74 phases of these elements were relaxed in the same potential. They are known or predicted structures, some with an element swapped. The lowest mixture of them with the composition Rb9Ca5Sn4H27, by shares of the atoms, with formation energies in eV per atom:
0.1667 of CaH2 (Pnma), -0.6274
0.3889 of Rb2CaH4 (I4/mmm), -0.3988
0.1778 of H2 (P21/c), -0.0008
0.2667 of RbSnH (P21/m), -0.2214
The mixture's formation energy is -0.3189 and that of the lowest state of Rb9Ca5Sn4H27 is -0.2586 eV per atom, so the crystal lies 60.3 meV/atom above the mixture at 0 K, without zero-point energy. At 0 K in this potential, Rb9Ca5Sn4H27 is unstable against decomposition into CaH2, Rb2CaH4, H2 and RbSnH. A competing phase that the list lacks would raise that height.

Other phases, with the space group that each started in, its formation energy in eV per atom and its height in meV per atom above that mixture's plane:
H2 (P63/mmc) 0.000, +1
Rb3Ca2H7 (I4/mmm) -0.427, +1
RbH (Fm-3m) -0.226, +1
RbSn (I41/acd) -0.331, +1
Rb4Ca3H10 (I4/mmm) -0.438, +1
H2 (I4/mmm) 0.000, +1
RbCaH3 (Pm-3m) -0.465, +2
CaH2 (Fm-3m) -0.608, +20
Rb10CaSn12 (I-43m) -0.354, +34
RbH (Pm-3m) -0.185, +42
RbSn2 (C2/m) -0.231, +60
Rb4CaSn6 (P63/mmc) -0.388, +62
Rb5Sn9 (R-3m) -0.232, +65
CaH2 (P63/mmc) -0.558, +69
RbSn2 (Cmcm) -0.217, +74
RbSn3 (C2/m) -0.194, +76
RbSn2 (C2/m) -0.209, +82
Rb3Sn4 (Immm) -0.228, +86
Rb6H5 (C2/m) -0.146, +102
Rb4H3 (R-3m) -0.156, +103
Rb4Sn23 (Pm-3n) -0.133, +112
Rb5H4 (I4/m) -0.130, +122
Ca2SnH2 (I4/mmm) -0.665, +129
RbSn3 (P63/mmc) -0.137, +134
RbSn4 (C2/m) -0.120, +139
Sn (Fd-3m) 0.000, +210
RbSn6 (Im-3m) -0.015, +229
CaSn3 (Pm-3m) -0.383, +244
Sn (I41/amd) 0.037, +246
CaSn2 (R-3m) -0.517, +249
CaSn2 (P63mc) -0.495, +272
Sn (Pm-3n) 0.063, +272
CaSn2 (R-3m) -0.494, +273
Ca3SnH2 (Cmcm) -0.698, +277
Sn (I4/mmm) 0.085, +295
Ca3Sn5 (Cmcm) -0.536, +300
Ca2Sn3 (P4/mbm) -0.552, +326
CaSn (Cmcm) -0.703, +342
Ca3Sn4 (P63/m) -0.574, +351
Ca5Sn3H (I4/mcm) -0.727, +388
CaSn (P4/mmm) -0.650, +395
Ca7Sn6 (Pnma) -0.699, +411
Ca5Sn4 (Pnma) -0.686, +452
Rb (Fm-3m) 0.000, +454
Rb (I4/mmm) 0.000, +454
Rb (Im-3m) 0.001, +455
Rb (P-1) 0.001, +455
CaH (P4/nmm) -0.440, +501
Ca31Sn20 (I4/mcm) -0.714, +511
Ca36Sn23 (P4/mbm) -0.713, +516
Ca3Sn2 (P43212) -0.678, +534
Ca5Sn3 (I4/mcm) -0.708, +546
Ca5Sn3 (P63/mcm) -0.674, +580
Ca9Sn5 (R-3) -0.703, +581
Ca9Sn5 (R3) -0.703, +581
Ca2Sn (Pnma) -0.714, +610
Ca2Sn (Fm-3m) -0.700, +623
Ca2Sn (P63/mmc) -0.691, +633
Ca5Sn2 (Cccm) -0.558, +845
Ca3Sn (Pm-3m) -0.472, +991
Ca3Sn (P63/m) -0.472, +991
Ca3Sn (P63/mmc) -0.466, +997
Ca8H (P-3m1) -0.048, +1624
Ca (Fm-3m) 0.000, +1881
Ca (P63/mmc) 0.002, +1883
Ca (Im-3m) 0.017, +1897

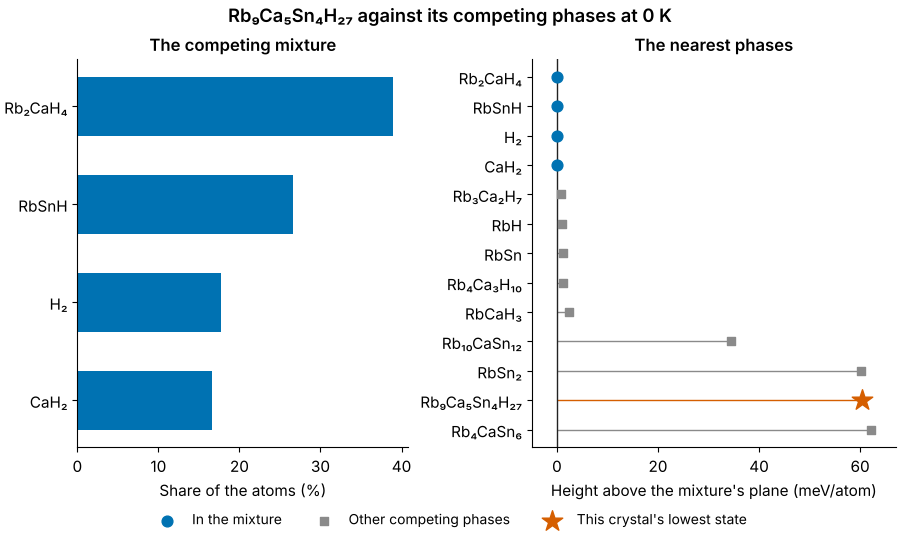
At 0 K the lowest state of Rb9Ca5Sn4H27 lies 60.3 meV/atom above the lowest mixture of the competing phases that were tried, which by shares of the atoms is 39% Rb2CaH4, 27% RbSnH, 18% H2 and 17% CaH2. On the right, the lowest form of each nearby phase is set against a plane through the mixture's energies.

## The polymorphs against temperature

A polymorph is one ordered structure, or one framework with all its orderings, and states of nearly the same structure count as one. Its free energy is its static energy, with the free energy of its own orderings if it has any, plus harmonic vibrations, which for a framework are interpolated between those of up to three orderings. The symmetry copies of a framework's lowest ordering don't count as entropy in it, though some may remain where its symmetry wasn't found. Polymorphs don't mix: at each temperature the crystal takes the one of lowest free energy. The harmonic estimate flatters floppy frameworks, above all when hot, and knows nothing of melting. Orderings are worked out for only a few frameworks at most, so any other polymorph has no entropy of mixing, and its free energy is an upper bound.

The polymorphs in order of free energy at 300 K, with the space group (at a tolerance of its own, so it can differ from the other tables') and the volume in Å³/atom of the lowest state, and the energy in meV per atom above the products: static, and then the free energy at 100, 300, 600 and 900 K:
S6, P1, 19.65: +60.6; +75.1, +102.6, +147.5, +215.0
S10, P1, 19.72: +61.1; +75.4, +102.8, +147.3, +214.4
S12, P1, 19.69: +61.2; +75.4, +102.8, +147.5, +214.8
F1, P1, 19.74: +60.3; +75.0, +102.9, +148.2, +216.3 (orderings of one framework)
S11, P1, 19.70: +61.2; +75.5, +103.1, +148.0, +215.5
S5, P1, 19.76: +60.6; +75.2, +103.2, +148.6, +216.7
S29, P1, 19.95: +61.7; +75.9, +103.4, +148.0, +215.2
S4, P1, 19.78: +60.5; +75.3, +103.4, +149.1, +217.4
S3, P1, 19.73: +60.5; +75.2, +103.4, +149.2, +217.6
S8, P1, 19.71: +61.0; +75.6, +103.5, +149.1, +217.2
S38, P1, 19.70: +61.9; +76.0, +103.6, +148.4, +215.8
S26, P1, 19.75: +61.7; +76.0, +103.6, +148.6, +216.2
S7, P1, 19.83: +60.8; +75.5, +103.6, +149.2, +217.5
S16, P1, 19.88: +61.3; +75.8, +103.6, +148.8, +216.7
S45, P1, 19.67: +62.1; +76.3, +103.7, +148.3, +215.5
S67, P1, 20.00: +62.6; +76.5, +103.7, +147.8, +214.5
S9, P1, 19.64: +61.1; +75.8, +103.8, +149.5, +217.8
S65, P1, 20.03: +62.6; +76.8, +104.1, +148.3, +215.1
S95, P1, 20.03: +63.2; +77.2, +104.3, +148.2, +214.8
S52, P1, 19.67: +62.3; +76.9, +104.7, +149.8, +217.7
S23, P1, 19.89: +61.6; +76.3, +104.7, +150.8, +219.5
S150, P1, 19.95: +64.1; +77.8, +104.8, +148.5, +214.8
S158, P1, 20.04: +64.3; +77.9, +104.8, +148.4, +214.6
S103, P1, 19.88: +63.4; +77.6, +105.2, +150.0, +217.4
S210, P1, 19.83: +65.1; +78.7, +105.4, +148.6, +214.5
S2, P1, 19.27: +60.4; +76.3, +105.8, +154.0, +224.8
S308, P1, 20.09: +66.7; +79.8, +106.2, +149.1, +214.6
S186, P1, 20.01: +64.7; +80.3, +106.5, +148.5, +213.1
S250, P1, 20.22: +65.8; +79.9, +107.1, +151.3, +218.2
S314, P1, 19.89: +66.8; +82.0, +108.1, +149.7, +213.9
S509, P1, 19.36: +69.3; +80.7, +109.8, +157.4, +227.8
S508, P1, 20.67: +69.3; +84.6, +110.2, +151.4, +215.2

Would Rb9Ca5Sn4H27 split into other compounds? At each temperature in K, its lowest polymorph, that polymorph's free energy in meV per atom above the products', so that it splits where this is positive, and the reaction:
0 (static): S1, +60.3; 2 Rb9Ca5Sn4H27 → 5 CaH2 + 5 Rb2CaH4 + 16 H (as solid H2) + 8 RbSnH
100: F1, +75.0; Rb9Ca5Sn4H27 → 4 RbSn + 5 RbCaH3 + 6 H2 (gas)
200: S6, +88.2; Rb9Ca5Sn4H27 → 4 RbSn + 5 RbCaH3 + 6 H2 (gas)
300: S6, +102.6; Rb9Ca5Sn4H27 → 4 RbSn + 5 RbCaH3 + 6 H2 (gas)
450: S10, +125.0; Rb9Ca5Sn4H27 → 4 RbSn + 5 RbCaH3 + 6 H2 (gas)
600: S10, +147.3; Rb9Ca5Sn4H27 → 4 RbSn + 5 RbCaH3 + 6 H2 (gas)
750: S186, +169.2; Rb9Ca5Sn4H27 → 4 RbSn + 5 RbCaH3 + 6 H2 (gas)
900: S186, +213.1; Rb9Ca5Sn4H27 → RbSn + Ca5Sn3H + 8 Rb + 13 H2 (gas)
The gases considered don't include Rb vapour, so the hot rows may put the products too high, and the crystal too stable.

In this potential, at 100, 200, 300, 450, 600 and 750 K Rb9Ca5Sn4H27 is unstable, and would split into RbCaH3, RbSn and H2 gas; at 900 K it is unstable, and would split into Ca5Sn3H, Rb, RbSn and H2 gas. The products are the lowest mixture of the competing phases at each temperature, as ordered harmonic solids or ideal gases at 1 bar. There are no liquids, so a temperature at which a gas appears is rough. They form no solid solutions, which flatters a hot crystal. Nothing here says how fast it would split. H2 had over 1% of imaginary modes in a small supercell, which were counted as real, so the products' free energy is rough.

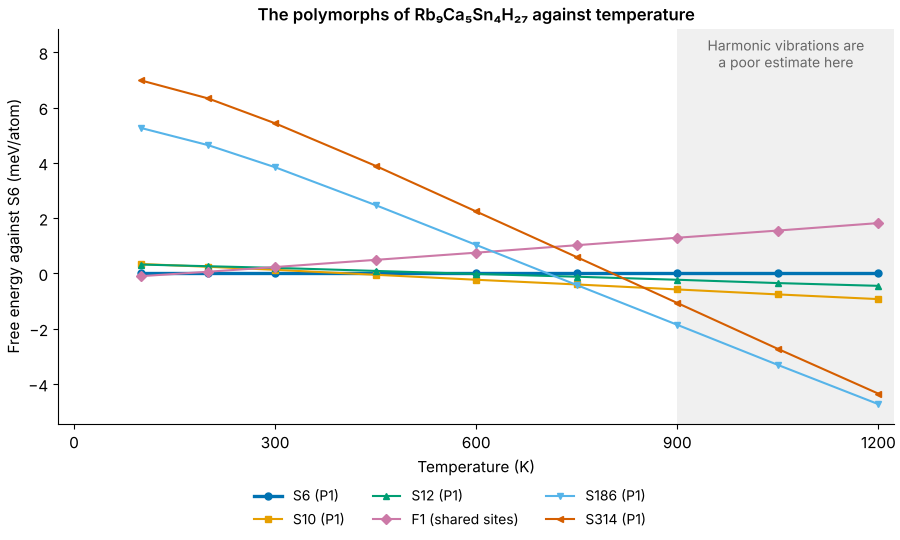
The free energies of the 6 polymorphs that come nearest to the lowest at some temperature up to 900 K, each with harmonic vibrations and any orderings of its own. The lowest is F1 at 100 K, S6 from 200 to 300 K, S10 from 450 to 600 K and S186 from 750 to 900 K. The next is S10 at 300 K, 0.1 meV/atom higher, and S314 at 900 K, 0.8 meV/atom higher.

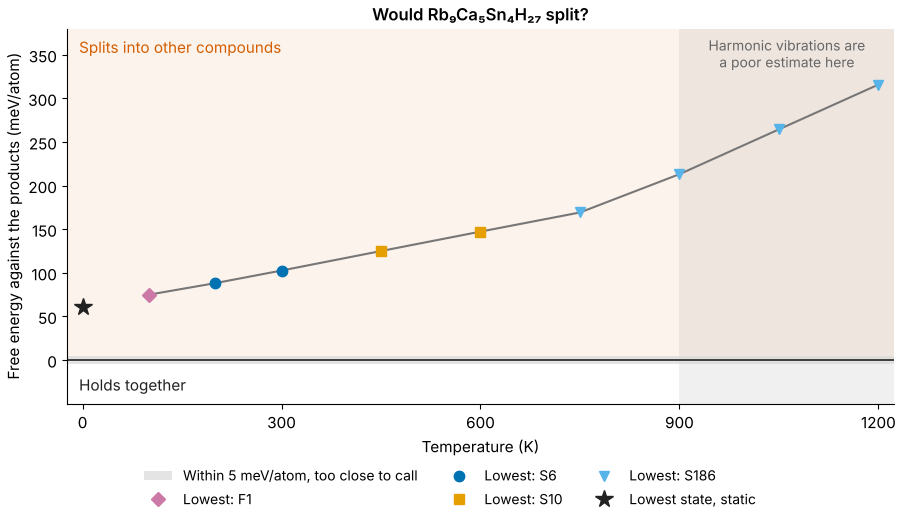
The free energy of the lowest polymorph against the lowest products at each temperature, in the learned potential with harmonic vibrations on both sides. It lies at +102.6 meV/atom at 300 K and +213.1 at 900 K. The products are RbCaH3, RbSn and H2 gas at 300 K, and Ca5Sn3H, Rb, RbSn and H2 gas at 900 K. By 1200 K they are Ca5Sn3H, CaSn, Rb and H2 gas. They form no solid solutions, and nothing is allowed to melt.
